# Powder patterns and thermal motion: Er3Al4O4F13, polymorph S1

DFT here is VASP in r²SCAN+rVV10.

The nominal charges in Er3Al4O4F13 are Er +3, Al +3, O -2 and F -1.

The phonons here are calculated in the learned interatomic potential that was used for the structure search.

A powder pattern is how a laboratory would recognise the phase. The lines' places follow from the cell by Bragg's law, λ = 2d sin θ, and their strengths from the structure factor F = Σ f·exp(−2π² g·U·g)·exp(2πi g·r), summed over the atoms. Here g is the reciprocal vector of length 1/d, r an atom's place, U its tensor of mean square displacements, and f its scattering strength. For X-rays f starts at the atomic number and falls with sin θ/λ, and for neutrons it's a fixed length, which doesn't grow with the atomic number. Both come from standard tables for neutral, natural atoms. The wavelength is set to λ = 1.5406 Å (copper Kα₁) throughout.

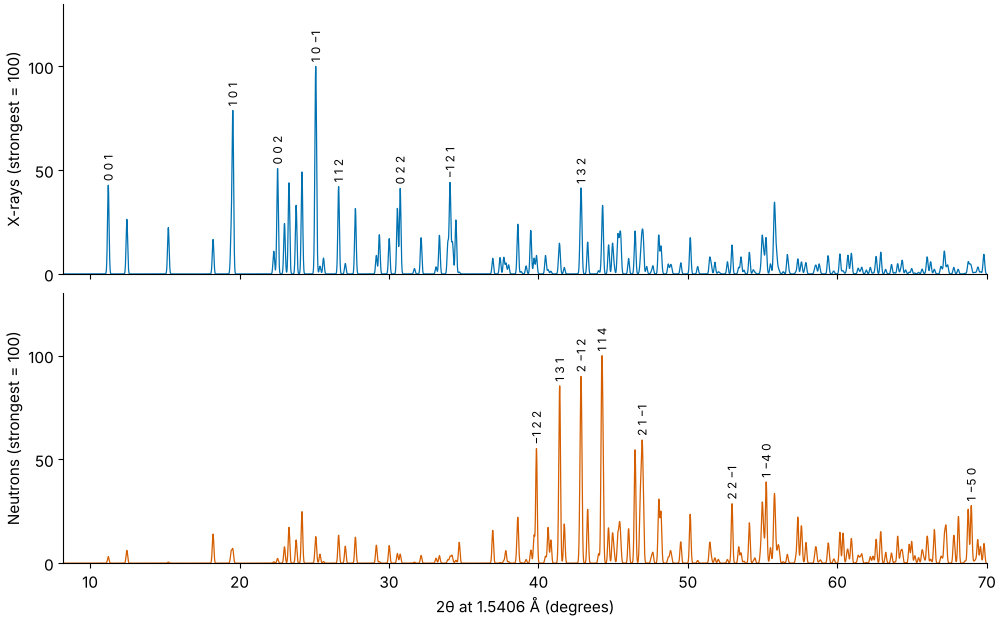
The calculated powder pattern of S1, for X-rays (top) and neutrons (bottom). Lines are given a full width of 0.12°, and some strong peaks are labelled, in the conventional cell of S1, by the reflection that adds the most at their top.

## Polymorph S1

DFT's static cell, in P1, has a = 4.729, b = 7.189 and c = 8.311 Å, with α = 79.6°, β = 73.6° and γ = 87.9°. The thermal strain comes from the learned potential's phonons in twelve strained cells. To first order it is the elastic compliance times Σ E·γ/V, where E is a mode's energy with its zero-point part, γ its Grüneisen tensor and V the volume. At 300 K that gives 0.54%, 0.37% and 0.41% along a, b and c. The cell then has a = 4.755, b = 7.216 and c = 8.345 Å, with α = 79.6°, β = 73.6° and γ = 87.8°, which is 1.3% larger in volume. The fractional coordinates are left as DFT's.

### Thermal motion

An atom of mass m has U = Σ E·e·e*/(m·ω²), averaged over the mesh's wave vectors and summed over the branches, where E is a mode's energy with its zero-point part and e the atom's part of its eigenvector. These come from the learned potential's harmonic phonons, on a mesh of 12×8×8. A finite mesh misses a little of the longest waves' motion. At 300 K the distinct sites have the following, in Å², with B = 8π²U for the mean.

| Element and Wyckoff letter | x | y | z | Least U | Middle | Greatest | Mean U | B |
| --- | --- | --- | --- | --- | --- | --- | --- | --- |
| O a | 0.3520 | 0.3673 | 0.9779 | 0.0051 | 0.0059 | 0.0079 | 0.0063 | 0.50 |
| O a | 0.0923 | 0.3293 | 0.3342 | 0.0046 | 0.0055 | 0.0095 | 0.0065 | 0.52 |
| O a | 0.9378 | 0.0755 | 0.1640 | 0.0041 | 0.0066 | 0.0086 | 0.0064 | 0.50 |
| O a | 0.7990 | 0.5466 | 0.0553 | 0.0050 | 0.0055 | 0.0098 | 0.0068 | 0.54 |
| F a | 0.2962 | 0.9392 | 0.3629 | 0.0059 | 0.0070 | 0.0112 | 0.0080 | 0.64 |
| F a | 0.1737 | 0.6878 | 0.1737 | 0.0058 | 0.0089 | 0.0171 | 0.0106 | 0.84 |
| F a | 0.5059 | 0.5898 | 0.3889 | 0.0058 | 0.0114 | 0.0223 | 0.0132 | 1.04 |
| F a | 0.0576 | 0.9169 | 0.9051 | 0.0057 | 0.0070 | 0.0093 | 0.0073 | 0.58 |
| F a | 0.9895 | 0.0776 | 0.5963 | 0.0054 | 0.0071 | 0.0089 | 0.0071 | 0.56 |
| F a | 0.7269 | 0.4573 | 0.6548 | 0.0066 | 0.0094 | 0.0106 | 0.0089 | 0.70 |
| F a | 0.4027 | 0.1555 | 0.7397 | 0.0048 | 0.0075 | 0.0095 | 0.0073 | 0.57 |
| F a | 0.5795 | 0.7250 | 0.8154 | 0.0050 | 0.0100 | 0.0146 | 0.0099 | 0.78 |
| F a | 0.1328 | 0.6195 | 0.6991 | 0.0059 | 0.0143 | 0.0201 | 0.0134 | 1.06 |
| F a | 0.7740 | 0.8541 | 0.4560 | 0.0059 | 0.0072 | 0.0127 | 0.0086 | 0.68 |
| F a | 0.4941 | 0.0027 | 0.0092 | 0.0049 | 0.0106 | 0.0126 | 0.0094 | 0.74 |
| F a | 0.5748 | 0.1709 | 0.4490 | 0.0053 | 0.0080 | 0.0087 | 0.0073 | 0.58 |
| F a | 0.9371 | 0.2818 | 0.8585 | 0.0048 | 0.0079 | 0.0105 | 0.0077 | 0.61 |
| Al a | 0.6988 | 0.4886 | 0.8757 | 0.0044 | 0.0048 | 0.0075 | 0.0056 | 0.44 |
| Al a | 0.9593 | 0.0901 | 0.3695 | 0.0043 | 0.0050 | 0.0055 | 0.0049 | 0.39 |
| Al a | 0.1996 | 0.1382 | 0.9631 | 0.0039 | 0.0046 | 0.0061 | 0.0049 | 0.39 |
| Al a | 0.0955 | 0.4647 | 0.1369 | 0.0042 | 0.0046 | 0.0079 | 0.0056 | 0.44 |
| Er a | 0.2190 | 0.3774 | 0.5540 | 0.0039 | 0.0047 | 0.0076 | 0.0054 | 0.43 |
| Er a | 0.6901 | 0.8142 | 0.1693 | 0.0040 | 0.0050 | 0.0069 | 0.0053 | 0.42 |
| Er a | 0.3534 | 0.8878 | 0.6427 | 0.0043 | 0.0046 | 0.0072 | 0.0054 | 0.42 |

| T (K) | Mean U of O | Mean U of F | Mean U of Al | Mean U of Er |
| --- | --- | --- | --- | --- |
| 0 | 0.0028 | 0.0035 | 0.0019 | 0.0010 |
| 100 | 0.0035 | 0.0044 | 0.0026 | 0.0020 |
| 200 | 0.0049 | 0.0066 | 0.0038 | 0.0036 |
| 300 | 0.0065 | 0.0091 | 0.0052 | 0.0054 |
| 400 | 0.0083 | 0.0118 | 0.0067 | 0.0071 |
| 600 | 0.0119 | 0.0173 | 0.0098 | 0.0106 |
| 900 | 0.0175 | 0.0256 | 0.0145 | 0.0159 |

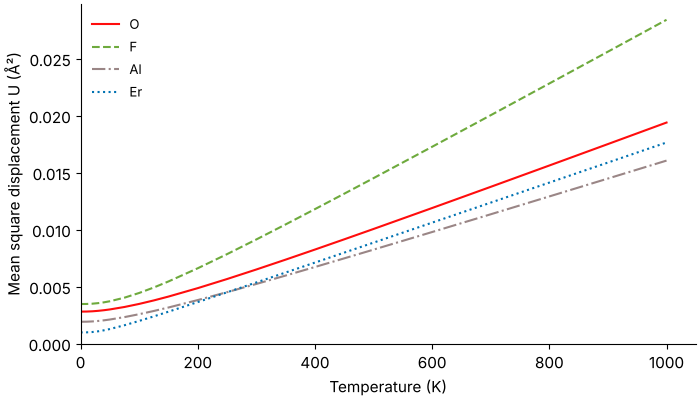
The harmonic mean square displacement along one direction in S1, averaged over directions and over each element's atoms. What remains at 0 K is zero-point motion.

### The strongest X-ray line, worked through

For 1 0 1, d = 4.5363 Å, so 2θ = 19.55° and sin θ/λ = 0.1102 per Å. Each element's sum is over its atoms in the calculated cell of 24, and holds their phases and thermal factors.

| Element | f (electrons) | Sum, real part | Imaginary part |
| --- | --- | --- | --- |
| O | 7.10 | 0.037 | 1.117 |
| F | 8.17 | −0.227 | −0.023 |
| Al | 10.97 | −0.732 | 2.264 |
| Er | 63.15 | 1.767 | −1.775 |

Adding f times each sum gives |F| = 129.3 electrons. The line's strength is |F|² times the number of equivalent reflections, 2, times the Lorentz and polarisation factor (1 + cos²2θ)/(sin²θ·cos θ) = 66.4. Neutrons have the same form without the factor 1 + cos²2θ.

### Lines

From 2θ = 3.1° to 70°, 225 distinct reflections reach 1% of the strongest for X-rays or for neutrons. These are the 150 strongest. Reflections that overlap are listed apart.

| h k l | d (Å) | 2θ (°) | Equivalents | X-ray F (electrons) | X-ray strength (strongest = 100) | Neutron F (fm) | Neutron strength (strongest = 100) |
| --- | --- | --- | --- | --- | --- | --- | --- |
| 0 0 1 | 7.8806 | 11.22 | 2 | 54.7 | 55.6 | 4.1 | 4.1 |
| 0 1 0 | 7.0970 | 12.46 | 2 | 47.8 | 34.3 | 6.4 | 8.1 |
| 0 1 1 | 5.8106 | 15.24 | 2 | 53.9 | 29.0 | 2.3 | 0.7 |
| 0 1 −1 | 4.8625 | 18.23 | 2 | 55.9 | 21.6 | 14.0 | 18.3 |
| 1 0 0 | 4.5620 | 19.44 | 2 | 63.4 | 24.4 | 9.3 | 7.1 |
| 1 0 1 | 4.5363 | 19.55 | 2 | 129.3 | 100.0 | 10.2 | 8.5 |
| 1 1 1 | 3.9848 | 22.29 | 2 | 55.8 | 14.2 | 3.7 | 0.9 |
| 0 0 2 | 3.9403 | 22.55 | 2 | 121.8 | 66.0 | 6.9 | 3.0 |
| 1 −1 0 | 3.8623 | 23.01 | 2 | 86.1 | 31.6 | 13.1 | 10.3 |
| 1 1 0 | 3.8133 | 23.31 | 2 | 117.2 | 57.1 | 19.7 | 22.6 |
| 0 1 2 | 3.7375 | 23.79 | 2 | 103.9 | 43.0 | 16.2 | 14.6 |
| 1 −1 1 | 3.6780 | 24.18 | 2 | 128.9 | 63.9 | 24.5 | 32.5 |
| 0 2 0 | 3.5485 | 25.07 | 2 | 138.1 | 67.9 | 12.4 | 7.8 |
| 1 0 −1 | 3.5420 | 25.12 | 2 | 146.7 | 76.4 | 14.6 | 10.8 |
| 1 0 2 | 3.5062 | 25.38 | 2 | 37.4 | 4.9 | 10.7 | 5.7 |
| 0 2 1 | 3.4744 | 25.62 | 2 | 54.0 | 9.9 | 4.4 | 1.0 |
| 1 1 2 | 3.3447 | 26.63 | 2 | 132.1 | 54.7 | 19.7 | 17.6 |
| −1 1 1 | 3.2905 | 27.08 | 2 | 46.4 | 6.5 | 15.6 | 10.7 |
| 0 1 −2 | 3.2118 | 27.75 | 2 | 119.4 | 41.0 | 19.8 | 16.4 |
| 1 1 −1 | 3.0605 | 29.16 | 2 | 66.9 | 11.6 | 17.3 | 11.3 |
| 0 2 −1 | 3.0402 | 29.35 | 2 | 98.1 | 24.5 | 5.0 | 0.9 |
| 1 −1 2 | 2.9747 | 30.02 | 2 | 95.4 | 22.1 | 17.6 | 11.1 |
| 1 2 1 | 2.9227 | 30.56 | 2 | 132.4 | 41.0 | 13.2 | 6.0 |
| 0 2 2 | 2.9053 | 30.75 | 2 | 152.2 | 53.5 | 12.9 | 5.7 |
| 1 2 0 | 2.7821 | 32.15 | 2 | 104.0 | 22.7 | 12.4 | 4.9 |
| 1 −2 1 | 2.6826 | 33.37 | 2 | 111.8 | 24.2 | 12.7 | 4.7 |
| 1 0 −2 | 2.6392 | 33.94 | 2 | 101.8 | 19.3 | 8.7 | 2.1 |
| −1 2 1 | 2.6287 | 34.08 | 2 | 163.2 | 49.2 | 10.2 | 3.0 |
| 0 0 3 | 2.6269 | 34.10 | 2 | 65.5 | 7.9 | 6.4 | 1.2 |
| 0 1 3 | 2.6193 | 34.21 | 2 | 76.7 | 10.8 | 12.4 | 4.3 |
| 1 0 3 | 2.6144 | 34.27 | 2 | 85.6 | 13.4 | 6.4 | 1.1 |
| 1 1 3 | 2.5993 | 34.48 | 2 | 137.0 | 33.8 | 8.1 | 1.8 |
| −1 1 2 | 2.5830 | 34.70 | 2 | 25.8 | 1.2 | 21.9 | 13.1 |
| 0 2 −2 | 2.4313 | 36.94 | 2 | 79.5 | 9.8 | 29.1 | 20.7 |
| 1 2 −1 | 2.4006 | 37.43 | 2 | 82.7 | 10.3 | 4.0 | 0.4 |
| 0 3 1 | 2.3852 | 37.68 | 2 | 83.5 | 10.3 | 7.6 | 1.4 |
| 1 1 −2 | 2.3772 | 37.82 | 2 | 45.5 | 3.0 | 17.8 | 7.4 |
| 0 3 0 | 2.3657 | 38.01 | 2 | 62.7 | 5.7 | 6.3 | 0.9 |
| 0 1 −3 | 2.3326 | 38.57 | 2 | 24.8 | 0.9 | 16.2 | 6.0 |
| 1 −1 3 | 2.3294 | 38.62 | 2 | 141.4 | 28.1 | 24.5 | 13.5 |
| 1 −2 2 | 2.3289 | 38.63 | 2 | 43.2 | 2.6 | 23.3 | 12.3 |
| 2 0 0 | 2.2810 | 39.47 | 2 | 95.7 | 12.2 | 8.4 | 1.5 |
| 2 1 1 | 2.2796 | 39.50 | 2 | 108.9 | 15.8 | 17.8 | 6.9 |
| 2 0 2 | 2.2682 | 39.71 | 2 | 86.4 | 9.9 | 28.4 | 17.3 |
| −1 2 2 | 2.2593 | 39.87 | 2 | 93.7 | 11.5 | 58.2 | 72.1 |
| 2 −1 1 | 2.2269 | 40.47 | 2 | 95.6 | 11.6 | 14.4 | 4.3 |
| 2 1 2 | 2.2179 | 40.65 | 2 | 46.0 | 2.7 | 33.1 | 22.5 |
| 0 3 2 | 2.2083 | 40.83 | 2 | 36.9 | 1.7 | 26.7 | 14.6 |
| 2 −1 0 | 2.1805 | 41.37 | 2 | 94.0 | 10.7 | 36.6 | 26.7 |
| 1 3 1 | 2.1777 | 41.43 | 2 | 98.8 | 11.7 | 69.4 | 95.9 |
| 2 1 0 | 2.1628 | 41.73 | 2 | 49.4 | 2.9 | 34.1 | 22.9 |
| 1 −3 0 | 2.1122 | 42.78 | 2 | 52.7 | 3.1 | 27.8 | 14.5 |
| 1 3 2 | 2.1101 | 42.82 | 2 | 169.3 | 32.0 | 57.9 | 62.9 |
| 2 −1 2 | 2.1073 | 42.88 | 2 | 164.0 | 29.9 | 61.0 | 69.5 |
| 1 3 0 | 2.0882 | 43.29 | 2 | 135.3 | 19.9 | 42.9 | 33.9 |
| −1 3 1 | 2.0551 | 44.03 | 2 | 44.1 | 2.0 | 18.2 | 5.9 |
| 1 1 4 | 2.0462 | 44.23 | 2 | 89.8 | 8.4 | 75.1 | 100.0 |
| 2 0 −1 | 2.0438 | 44.28 | 2 | 98.1 | 10.0 | 13.1 | 3.0 |
| −1 1 3 | 2.0429 | 44.30 | 2 | 119.9 | 14.9 | 36.6 | 23.6 |
| 1 0 −3 | 2.0428 | 44.31 | 2 | 122.2 | 15.4 | 50.1 | 44.4 |
| 1 0 4 | 2.0267 | 44.68 | 2 | 73.0 | 5.4 | 27.2 | 12.9 |
| 1 −3 1 | 2.0257 | 44.70 | 2 | 91.1 | 8.4 | 18.6 | 6.0 |
| 2 1 3 | 2.0148 | 44.96 | 2 | 136.2 | 18.6 | 32.3 | 18.0 |
| 2 2 1 | 2.0105 | 45.06 | 2 | 70.1 | 4.9 | 20.4 | 7.2 |
| 1 2 −2 | 1.9997 | 45.31 | 2 | 153.4 | 23.1 | 31.7 | 17.0 |
| −2 1 1 | 1.9952 | 45.42 | 2 | 129.6 | 16.4 | 34.3 | 20.0 |
| 2 2 2 | 1.9924 | 45.49 | 2 | 66.6 | 4.3 | 21.2 | 7.6 |
| 0 1 4 | 1.9915 | 45.51 | 2 | 132.2 | 17.0 | 17.4 | 5.1 |
| 0 0 4 | 1.9701 | 46.03 | 2 | 101.0 | 9.7 | 36.2 | 21.7 |
| 1 −2 3 | 1.9536 | 46.44 | 2 | 94.7 | 8.3 | 41.1 | 27.5 |
| 0 2 −3 | 1.9523 | 46.48 | 2 | 145.9 | 19.8 | 54.0 | 47.4 |
| 2 −2 1 | 1.9396 | 46.80 | 2 | 60.1 | 3.3 | 41.4 | 27.6 |
| 0 3 3 | 1.9369 | 46.87 | 2 | 113.7 | 11.8 | 41.9 | 28.2 |
| 2 1 −1 | 1.9341 | 46.94 | 2 | 137.8 | 17.2 | 59.7 | 56.9 |
| 2 −2 0 | 1.9311 | 47.02 | 2 | 141.0 | 18.0 | 42.7 | 29.0 |
| 2 2 0 | 1.9067 | 47.66 | 2 | 75.5 | 5.0 | 20.4 | 6.5 |
| −1 2 3 | 1.8922 | 48.04 | 2 | 143.0 | 17.6 | 36.8 | 20.8 |
| 1 1 −3 | 1.8920 | 48.05 | 2 | 80.6 | 5.6 | 31.7 | 15.5 |
| 1 3 −1 | 1.8898 | 48.11 | 2 | 49.9 | 2.1 | 21.3 | 7.0 |
| 2 −1 3 | 1.8867 | 48.19 | 2 | 102.6 | 9.0 | 36.5 | 20.3 |
| 0 3 −2 | 1.8861 | 48.21 | 2 | 94.2 | 7.6 | 25.7 | 10.1 |
| 0 2 4 | 1.8688 | 48.69 | 2 | 85.4 | 6.1 | 15.6 | 3.6 |
| 1 −1 4 | 1.8640 | 48.82 | 2 | 63.9 | 3.4 | 20.2 | 6.1 |
| 2 −2 2 | 1.8390 | 49.53 | 2 | 85.2 | 5.8 | 26.1 | 10.0 |
| −2 2 1 | 1.8176 | 50.15 | 2 | 97.9 | 7.5 | 36.4 | 19.0 |
| 0 1 −4 | 1.8172 | 50.16 | 2 | 140.7 | 15.4 | 29.1 | 12.1 |
| 0 4 0 | 1.7743 | 51.46 | 2 | 115.4 | 9.8 | 30.5 | 12.7 |
| 2 1 4 | 1.7633 | 51.81 | 2 | 100.6 | 7.3 | 15.6 | 3.3 |
| 0 4 2 | 1.7372 | 52.64 | 2 | 104.7 | 7.7 | 13.2 | 2.3 |
| 2 2 −1 | 1.7278 | 52.95 | 2 | 162.0 | 18.1 | 53.6 | 37.5 |
| 2 3 2 | 1.7144 | 53.40 | 2 | 77.7 | 4.1 | 28.3 | 10.3 |
| 2 3 1 | 1.7098 | 53.55 | 2 | 125.7 | 10.6 | 22.4 | 6.4 |
| 1 3 4 | 1.6935 | 54.11 | 2 | 143.6 | 13.5 | 44.9 | 25.4 |
| 2 −2 3 | 1.6719 | 54.87 | 2 | 48.8 | 1.5 | 21.4 | 5.6 |
| −1 3 3 | 1.6697 | 54.95 | 2 | 103.4 | 6.8 | 24.3 | 7.3 |
| 0 4 −1 | 1.6687 | 54.98 | 2 | 158.5 | 15.9 | 48.1 | 28.5 |
| 0 3 4 | 1.6661 | 55.08 | 2 | 133.9 | 11.3 | 34.1 | 14.3 |
| 1 1 5 | 1.6624 | 55.21 | 2 | 143.0 | 12.8 | 23.8 | 7.0 |
| 1 −4 0 | 1.6615 | 55.24 | 2 | 130.4 | 10.6 | 58.5 | 41.8 |
| 2 −3 0 | 1.6537 | 55.53 | 2 | 101.1 | 6.3 | 28.4 | 9.8 |
| −1 4 1 | 1.6472 | 55.76 | 2 | 148.7 | 13.6 | 29.8 | 10.7 |
| 2 −1 4 | 1.6465 | 55.79 | 2 | 163.9 | 16.5 | 42.9 | 22.1 |
| 1 4 0 | 1.6458 | 55.81 | 2 | 126.5 | 9.8 | 22.2 | 5.9 |
| −2 2 2 | 1.6453 | 55.83 | 2 | 96.3 | 5.7 | 13.1 | 2.1 |
| 2 −3 1 | 1.6447 | 55.86 | 2 | 102.4 | 6.4 | 29.8 | 10.6 |
| 2 3 3 | 1.6426 | 55.93 | 2 | 135.7 | 11.2 | 17.9 | 3.8 |
| 1 −2 4 | 1.6399 | 56.03 | 2 | 68.6 | 2.9 | 27.3 | 8.9 |
| 1 0 5 | 1.6378 | 56.11 | 2 | 48.7 | 1.4 | 23.2 | 6.4 |
| 1 −3 3 | 1.6234 | 56.65 | 2 | 141.7 | 11.9 | 21.6 | 5.5 |
| 1 −4 1 | 1.6051 | 57.36 | 2 | 124.3 | 8.9 | 46.7 | 25.1 |
| 0 1 5 | 1.5998 | 57.57 | 2 | 72.4 | 3.0 | 28.7 | 9.5 |
| 1 4 3 | 1.5985 | 57.62 | 2 | 92.5 | 4.9 | 35.6 | 14.5 |
| −1 2 4 | 1.5913 | 57.90 | 2 | 106.6 | 6.4 | 33.7 | 12.9 |
| 0 0 5 | 1.5761 | 58.51 | 2 | 75.2 | 3.1 | 23.8 | 6.3 |
| 3 0 2 | 1.5742 | 58.59 | 2 | 85.6 | 4.0 | 25.7 | 7.4 |
| 2 −3 2 | 1.5696 | 58.78 | 2 | 106.5 | 6.2 | 8.7 | 0.8 |
| 3 1 2 | 1.5555 | 59.37 | 2 | 130.7 | 9.1 | 26.5 | 7.7 |
| 1 1 −4 | 1.5542 | 59.42 | 2 | 82.9 | 3.7 | 25.3 | 7.0 |
| 1 −1 5 | 1.5366 | 60.17 | 2 | 155.6 | 12.5 | 42.6 | 19.4 |
| 1 4 −1 | 1.5318 | 60.38 | 2 | 47.4 | 1.2 | 42.0 | 18.8 |
| 2 0 −3 | 1.5242 | 60.71 | 2 | 147.6 | 11.0 | 24.7 | 6.5 |
| 3 −1 2 | 1.5189 | 60.95 | 2 | 136.7 | 9.4 | 31.1 | 10.1 |
| 2 3 −1 | 1.5036 | 61.63 | 2 | 91.8 | 4.1 | 23.4 | 5.6 |
| 3 1 0 | 1.4827 | 62.60 | 2 | 141.8 | 9.5 | 36.6 | 13.5 |
| 2 2 5 | 1.4765 | 62.89 | 2 | 129.4 | 7.8 | 37.5 | 14.1 |
| 1 3 5 | 1.4760 | 62.92 | 2 | 115.8 | 6.3 | 25.1 | 6.3 |
| 1 4 4 | 1.4693 | 63.24 | 2 | 71.0 | 2.3 | 25.8 | 6.6 |
| 3 −1 3 | 1.4531 | 64.03 | 2 | 99.8 | 4.5 | 32.8 | 10.5 |
| 0 4 4 | 1.4526 | 64.05 | 2 | 38.5 | 0.7 | 23.8 | 5.5 |
| 2 4 1 | 1.4488 | 64.24 | 2 | 75.0 | 2.5 | 26.1 | 6.6 |
| −1 4 3 | 1.4467 | 64.34 | 2 | 128.8 | 7.4 | 26.9 | 7.0 |
| 3 2 3 | 1.4375 | 64.81 | 2 | 51.0 | 1.1 | 35.1 | 11.8 |
| 0 3 5 | 1.4342 | 64.97 | 2 | 88.2 | 3.4 | 37.7 | 13.6 |
| 1 2 −4 | 1.4146 | 65.99 | 2 | 133.4 | 7.5 | 32.9 | 10.1 |
| 3 1 4 | 1.4135 | 66.04 | 2 | 106.5 | 4.8 | 32.2 | 9.7 |
| −3 1 1 | 1.4056 | 66.46 | 2 | 52.2 | 1.1 | 26.4 | 6.5 |
| 3 −2 0 | 1.4049 | 66.50 | 2 | 69.7 | 2.0 | 41.5 | 16.0 |
| 1 4 −2 | 1.3929 | 67.15 | 2 | 139.5 | 7.9 | 20.5 | 3.8 |
| −1 1 5 | 1.3925 | 67.17 | 2 | 125.7 | 6.4 | 36.4 | 12.1 |
| 2 4 0 | 1.3911 | 67.25 | 2 | 34.0 | 0.5 | 27.4 | 6.9 |
| 3 2 0 | 1.3907 | 67.27 | 2 | 52.8 | 1.1 | 24.9 | 5.6 |
| 1 1 6 | 1.3907 | 67.27 | 2 | 27.5 | 0.3 | 25.6 | 6.0 |
| 3 1 −1 | 1.3814 | 67.78 | 2 | 95.0 | 3.6 | 38.8 | 13.5 |
| −2 4 1 | 1.3804 | 67.84 | 2 | 47.2 | 0.9 | 27.1 | 6.6 |
| 1 0 −5 | 1.3757 | 68.10 | 2 | 47.4 | 0.9 | 57.0 | 29.1 |
| 3 2 4 | 1.3642 | 68.75 | 2 | 131.6 | 6.7 | 60.0 | 31.8 |
| 1 −5 0 | 1.3607 | 68.96 | 2 | 66.0 | 1.7 | 56.9 | 28.5 |
| 3 −1 4 | 1.3533 | 69.39 | 2 | 30.5 | 0.4 | 37.8 | 12.5 |
| 2 4 4 | 1.3502 | 69.57 | 2 | 29.9 | 0.3 | 28.9 | 7.3 |
| 3 3 2 | 1.3460 | 69.82 | 2 | 130.6 | 6.4 | 28.4 | 7.0 |

## Limits

Texture, absorption, anomalous scattering and diffuse scattering are left out. No separate long-range electric term is added to the phonons, so the splitting of longitudinal from transverse optical modes is missing at Γ and rough near it.
